# Inelastic neutron scattering: Mn2Cu2Sn2O9, polymorph F1

The nominal charges in Mn2Cu2Sn2O9 are Mn +4, Cu +1, Sn +4 and O -2.

The phonons here are calculated in the learned interatomic potential that was used for the structure search.

A neutron that creates a phonon loses that phonon's energy, so the scattering at each momentum transfer Q maps the spectrum. For one mode of angular frequency ω and eigenvector e, the strength is |Σ b·exp(−Q·U·Q/2)·(Q·e)/√m|²·(n + 1)·ħ/(2ω). Σ runs over the primitive cell's N atoms, b is the natural element's coherent scattering length in pymatgen's table, U the atom's mean square displacement, m its mass and n the mode's occupation. The dynamical matrix is taken at Q with the atoms' positions in its phases, so e already holds the phase factor through which the atoms interfere. S(Q, E) is the sum of the strengths in an energy bin, averaged over the directions of Q, and divided by N and by the bin's width. Modes under 0.1 THz are left out.

Polymorph F1's values are those of ordering F1-1 (P-1, 30 atoms) alone. It stands for 100% of the weight at 300 K, which is its own and that of any other orderings that weren't calculated and are assigned to it. It is periodic, so disorder among the sites isn't included.

## Polymorph F1

The phonons are the learned potential's, from a supercell of 3540 atoms. In each of 40 shells of Q, 0.25 1/Å thick, 100 vectors were drawn at random. The table gives S(Q, E) in thousandths of fm² per meV and atom, averaged over ranges of Q in 1/Å. Empty rows are skipped. Below the optical modes the scattering comes from few of the vectors, and is the least sure. Warming fills the low modes, but its thermal factor also weakens every one-phonon line, so the warm spectrum can lie under the cold one at high energies.

| Energy (meV) | 20 K, Q 0 to 2 | 20 K, Q 2 to 4 | 20 K, Q 4 to 6 | 20 K, Q 6 to 8 | 20 K, Q 8 to 10 | 300 K, Q 2 to 10 |
| --- | --- | --- | --- | --- | --- | --- |
| 0.0 to 2.5 | 0.1 | 0.7 | 0.2 | 2.3 | 40.2 | 95.9 |
| 2.5 to 5.0 | 0.1 | 4.5 | 4.4 | 5.3 | 10.8 | 34.7 |
| 5.0 to 7.6 | 0.2 | 2.9 | 9.7 | 17.8 | 27.5 | 53.1 |
| 7.6 to 10.1 | 0.9 | 10.9 | 26.6 | 55.4 | 86.2 | 114.6 |
| 10.1 to 12.6 | 2.0 | 17.2 | 41.1 | 84.6 | 129.6 | 146.5 |
| 12.6 to 15.1 | 1.6 | 17.3 | 40.5 | 81.7 | 117.4 | 123.9 |
| 15.1 to 17.7 | 1.6 | 15.9 | 38.0 | 78.1 | 111.5 | 105.4 |
| 17.7 to 20.2 | 1.4 | 16.2 | 38.8 | 77.1 | 113.7 | 96.1 |
| 20.2 to 22.7 | 1.1 | 14.5 | 32.6 | 71.3 | 97.2 | 78.6 |
| 22.7 to 25.2 | 1.0 | 11.4 | 26.4 | 52.9 | 72.8 | 55.6 |
| 25.2 to 27.7 | 1.1 | 11.4 | 27.5 | 52.1 | 75.2 | 52.9 |
| 27.7 to 30.3 | 1.1 | 10.5 | 25.3 | 49.2 | 75.8 | 48.9 |
| 30.3 to 32.8 | 1.2 | 10.1 | 26.2 | 52.3 | 71.0 | 46.9 |
| 32.8 to 35.3 | 1.0 | 8.3 | 21.1 | 37.2 | 57.3 | 34.8 |
| 35.3 to 37.8 | 0.8 | 8.8 | 23.0 | 39.4 | 60.5 | 36.4 |
| 37.8 to 40.4 | 0.7 | 6.4 | 16.1 | 31.6 | 43.2 | 26.2 |
| 40.4 to 42.9 | 1.2 | 8.7 | 22.9 | 41.1 | 64.0 | 36.1 |
| 42.9 to 45.4 | 0.6 | 4.7 | 12.9 | 22.2 | 31.2 | 18.4 |
| 45.4 to 47.9 | 0.6 | 6.6 | 19.1 | 33.9 | 50.3 | 28.3 |
| 47.9 to 50.5 | 1.0 | 9.4 | 26.1 | 45.1 | 68.3 | 37.7 |
| 50.5 to 53.0 | 0.9 | 8.5 | 23.1 | 40.1 | 61.8 | 33.3 |
| 53.0 to 55.5 | 1.0 | 8.6 | 22.8 | 39.1 | 62.6 | 32.9 |
| 55.5 to 58.0 | 0.9 | 7.8 | 20.3 | 35.0 | 52.6 | 28.3 |
| 58.0 to 60.5 | 0.7 | 6.2 | 16.0 | 30.2 | 44.2 | 23.2 |
| 60.5 to 63.1 | 1.0 | 6.3 | 15.5 | 29.4 | 45.9 | 23.0 |
| 63.1 to 65.6 | 1.1 | 7.1 | 19.4 | 33.3 | 49.7 | 25.9 |
| 65.6 to 68.1 | 1.0 | 5.9 | 15.9 | 27.3 | 47.6 | 22.7 |
| 68.1 to 70.6 | 1.2 | 6.5 | 17.6 | 30.0 | 48.8 | 24.1 |
| 70.6 to 73.2 | 1.0 | 5.0 | 14.0 | 25.6 | 38.0 | 19.2 |
| 73.2 to 75.7 | 0.9 | 4.9 | 12.3 | 23.0 | 35.5 | 17.5 |
| 75.7 to 78.2 | 1.2 | 5.6 | 15.6 | 25.3 | 39.9 | 20.0 |
| 78.2 to 80.7 | 1.0 | 4.2 | 11.0 | 19.9 | 31.4 | 15.3 |
| 80.7 to 83.2 | 0.9 | 3.6 | 9.9 | 17.8 | 26.2 | 13.2 |
| 83.2 to 85.8 | 0.3 | 1.4 | 3.3 | 6.8 | 8.9 | 4.7 |
| 85.8 to 88.3 | 0.8 | 3.3 | 9.1 | 15.8 | 25.4 | 12.2 |
| 88.3 to 90.8 | 0.4 | 2.3 | 5.7 | 10.1 | 17.3 | 7.9 |
| 90.8 to 93.3 | 0.2 | 1.0 | 2.7 | 5.8 | 8.0 | 3.9 |
| 93.3 to 95.9 | 0.8 | 2.6 | 6.5 | 13.4 | 19.8 | 9.3 |
| 95.9 to 98.4 | 0.2 | 0.7 | 2.4 | 3.0 | 6.1 | 2.7 |

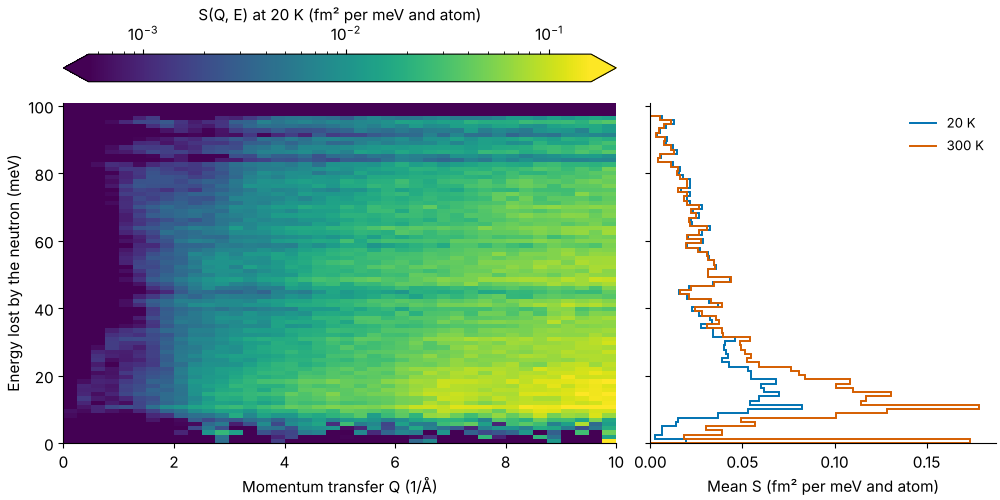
The coherent one-phonon scattering by a powder of F1 at 20 K (left, on a logarithmic scale), and its mean over Q from 2 to 10 1/Å at two temperatures (right). The speckle comes from sampling 100 vectors in each shell of Q.

These are the peaks of the mean spectrum at 20 K. A peak is a bin, 1.26 meV wide, that stands over three combined standard errors above the dip between it and any higher one. The search starts after the first bin that lies wholly above 0.1 THz, and at most the ten highest are listed.

| Energy (meV) | THz | S (fm² per meV and atom) | Standard error of S over ten batches of directions |
| --- | --- | --- | --- |
| 10.7 | 2.59 | 0.0823 | ±0.0031 |
| 14.5 | 3.51 | 0.0697 | ±0.0011 |
| 18.3 | 4.42 | 0.0681 | ±0.0012 |
| 30.9 | 7.47 | 0.0459 | ±0.0010 |
| 35.9 | 8.69 | 0.0335 | ±0.0010 |
| 41.0 | 9.91 | 0.0367 | ±0.0008 |
| 48.6 | 11.74 | 0.0432 | ±0.0011 |
| 59.9 | 14.49 | 0.0284 | ±0.0009 |
| 63.7 | 15.40 | 0.0322 | ±0.0006 |
| 70.0 | 16.93 | 0.0282 | ±0.0006 |

## Limits

As a test, six supercells were drawn from the harmonic phonons' own distribution of displacements, with zero-point motion. This is the rms force that the harmonic constants miss in them, as a share of the whole, at the first of 100, 300 and 600 K where it passes 40%. The test's supercell is smaller than the phonons', and has harmonic constants of its own. A large share need not shift an element's mean frequency much.

| T (K) | All atoms of F1 | O | Mn | Cu | Sn |
| --- | --- | --- | --- | --- | --- |
| 600 | 35% | 34% | 25% | 54% | 30% |

The bars cover the sampling alone. Incoherent scattering, absorption, scattering by several phonons and the modes' widths are left out, as is which Q and E an instrument can reach. For Cu in F1 54% of the rms force isn't harmonic at 600 K, so that element's motion is rough from there. No separate long-range electric term is added to the phonons, so the splitting of longitudinal from transverse optical modes is missing at Γ and rough near it. The potential has no spins, and magnetic scattering is left out.
